# Raman spectra of a single crystal: Al5N3P2O12, polymorph S1

The nominal charges in Al5N3P2O12 are Al +3, N +5, P -3 and O -2.

The modes are from r²SCAN+rVV10, and the response to a field from r²SCAN, in our DFT code.

A single crystal shows a mode's Raman tensor entry by entry. With the laser polarised along i and the analyser along j, a line's area goes as the square of the entry ij, summed over a degenerate mode's partners, times (ν₀ − ν)⁴ (n + 1)/ν, as in a powder. The tensors are those calculated for the Raman spectrum, in the Cartesian axes of the relaxed cell, and are printed in its log.

The largest area is that of the mode at 2430 cm⁻¹ (A) in the geometry zz, where the squared entry is 23.1664 Å⁴/amu. With that as 100, at 532 nm and 300 K, the areas are:

| cm⁻¹ | Symmetry | xx | yy | zz | yz | xz | xy |
| --- | --- | --- | --- | --- | --- | --- | --- |
| 56.7 | A | 1.5 | 34.7 | 0.2 | 1.7 | 0.6 | 3.3 |
| 68.1 | A | 0.3 | 9.5 | 0.7 | 9.1 | 1.0 | 7.4 |
| 81.7 | A | 0.0 | 21.0 | 4.6 | 0.0 | 1.6 | 0.0 |
| 91.6 | A | 1.8 | 10.8 | 7.5 | 1.7 | 0.1 | 5.7 |
| 102.5 | A | 6.9 | 0.3 | 1.0 | 0.3 | 0.0 | 8.0 |
| 104.7 | A | 0.1 | 0.8 | 0.8 | 0.9 | 0.0 | 1.4 |
| 111.0 | A | 0.0 | 13.0 | 0.5 | 2.2 | 0.1 | 1.0 |
| 113.3 | A | 5.0 | 2.8 | 9.7 | 0.7 | 2.2 | 6.9 |
| 115.4 | A | 4.4 | 0.7 | 0.0 | 0.1 | 13.5 | 0.5 |
| 118.5 | A | 1.2 | 6.2 | 2.7 | 3.8 | 2.7 | 0.2 |
| 127.1 | A | 8.8 | 20.7 | 0.4 | 0.0 | 1.0 | 13.1 |
| 130.4 | A | 4.7 | 2.7 | 11.7 | 2.4 | 0.0 | 1.9 |
| 134.3 | A | 8.7 | 10.1 | 0.3 | 0.6 | 6.5 | 11.0 |
| 139.5 | A | 1.8 | 5.3 | 0.5 | 5.4 | 0.3 | 0.0 |
| 143.7 | A | 0.3 | 3.0 | 20.8 | 10.2 | 16.3 | 12.1 |
| 148.6 | A | 0.3 | 0.0 | 1.7 | 1.2 | 0.4 | 6.7 |
| 151.8 | A | 8.4 | 3.0 | 2.7 | 0.2 | 0.3 | 1.2 |
| 158.5 | A | 0.5 | 27.4 | 0.3 | 1.9 | 0.1 | 5.6 |
| 160.6 | A | 12.6 | 0.0 | 0.1 | 2.0 | 0.0 | 0.8 |
| 166.8 | A | 4.5 | 11.2 | 0.5 | 0.0 | 1.2 | 1.2 |
| 174.1 | A | 7.3 | 7.8 | 0.2 | 1.4 | 2.4 | 5.7 |
| 176.6 | A | 8.2 | 0.2 | 0.2 | 0.3 | 2.8 | 1.9 |
| 182.2 | A | 1.6 | 0.1 | 0.2 | 20.2 | 0.5 | 5.4 |
| 184.1 | A | 7.8 | 0.7 | 0.3 | 1.5 | 2.4 | 0.5 |
| 187.2 | A | 12.4 | 16.7 | 4.5 | 0.2 | 2.6 | 0.2 |
| 192.0 | A | 0.4 | 0.3 | 1.1 | 0.3 | 0.1 | 1.0 |
| 197.5 | A | 2.4 | 0.3 | 7.6 | 2.7 | 2.1 | 0.9 |
| 199.8 | A | 0.5 | 0.0 | 0.4 | 4.6 | 3.3 | 0.4 |
| 206.1 | A | 0.0 | 5.0 | 0.6 | 0.0 | 0.0 | 2.6 |
| 210.7 | A | 2.3 | 1.2 | 3.0 | 0.2 | 0.4 | 0.1 |
| 215.3 | A | 0.0 | 2.4 | 0.0 | 2.1 | 0.7 | 0.2 |
| 221.3 | A | 4.0 | 1.0 | 10.6 | 1.3 | 0.2 | 0.5 |
| 222.4 | A | 0.5 | 2.4 | 2.2 | 0.8 | 0.2 | 2.4 |
| 234.7 | A | 0.0 | 1.2 | 0.5 | 0.7 | 1.5 | 0.5 |
| 242.6 | A | 0.0 | 0.1 | 0.6 | 0.0 | 0.0 | 0.5 |
| 245.6 | A | 1.8 | 2.2 | 0.1 | 1.8 | 0.1 | 0.2 |
| 248.9 | A | 2.6 | 0.1 | 3.9 | 0.3 | 0.8 | 0.8 |
| 254.5 | A | 1.1 | 16.5 | 7.0 | 0.0 | 0.3 | 0.3 |
| 255.3 | A | 0.7 | 0.2 | 5.4 | 0.6 | 0.3 | 0.0 |
| 263.3 | A | 12.1 | 14.1 | 7.8 | 0.9 | 0.1 | 0.2 |
| 266.0 | A | 0.6 | 2.8 | 0.8 | 0.8 | 0.1 | 0.0 |
| 278.7 | A | 1.4 | 0.8 | 0.1 | 0.8 | 0.6 | 0.1 |
| 283.4 | A | 1.3 | 0.6 | 0.1 | 1.1 | 0.8 | 0.0 |
| 284.2 | A | 0.5 | 0.5 | 3.9 | 0.7 | 0.0 | 0.1 |
| 285.8 | A | 4.5 | 4.0 | 4.6 | 0.6 | 0.2 | 0.4 |
| 299.1 | A | 0.2 | 0.0 | 0.2 | 0.1 | 0.4 | 0.0 |
| 305.3 | A | 1.1 | 1.1 | 0.2 | 2.8 | 0.1 | 0.0 |
| 309.2 | A | 4.0 | 0.3 | 6.0 | 0.5 | 0.0 | 0.0 |
| 314.0 | A | 0.2 | 0.4 | 19.4 | 0.0 | 1.6 | 1.1 |
| 324.0 | A | 2.2 | 0.1 | 0.0 | 1.1 | 0.0 | 0.1 |
| 335.4 | A | 3.7 | 2.0 | 0.8 | 0.1 | 0.0 | 0.0 |
| 343.8 | A | 0.0 | 0.4 | 0.0 | 0.4 | 0.2 | 0.7 |
| 349.6 | A | 3.4 | 6.2 | 1.6 | 0.1 | 0.3 | 0.0 |
| 353.7 | A | 0.1 | 0.2 | 0.1 | 0.0 | 0.4 | 0.0 |
| 356.4 | A | 1.5 | 4.3 | 2.2 | 0.1 | 0.7 | 0.0 |
| 369.3 | A | 1.7 | 4.5 | 1.0 | 0.0 | 0.0 | 0.2 |
| 378.8 | A | 2.7 | 4.0 | 2.6 | 0.0 | 0.1 | 0.4 |
| 381.0 | A | 0.0 | 0.2 | 0.0 | 1.0 | 0.1 | 0.7 |
| 391.5 | A | 2.4 | 0.0 | 11.7 | 0.6 | 0.8 | 0.4 |
| 396.9 | A | 0.0 | 1.5 | 3.6 | 1.1 | 0.0 | 1.6 |
| 400.7 | A | 0.4 | 3.7 | 0.3 | 0.8 | 0.1 | 0.1 |
| 410.9 | A | 16.4 | 15.0 | 8.4 | 0.0 | 0.0 | 0.3 |
| 420.9 | A | 2.6 | 1.0 | 5.3 | 1.1 | 0.0 | 0.3 |
| 426.6 | A | 0.3 | 0.3 | 0.2 | 1.8 | 1.1 | 2.2 |
| 436.7 | A | 0.2 | 0.9 | 0.5 | 0.3 | 0.7 | 0.1 |
| 438.4 | A | 1.8 | 0.1 | 0.1 | 0.1 | 0.2 | 0.2 |
| 448.8 | A | 0.9 | 9.0 | 7.4 | 0.0 | 0.0 | 0.1 |
| 450.9 | A | 0.4 | 1.4 | 0.6 | 0.4 | 0.4 | 1.7 |
| 466.2 | A | 0.2 | 1.2 | 0.1 | 0.1 | 0.0 | 0.3 |
| 468.1 | A | 0.3 | 2.2 | 0.5 | 0.0 | 0.1 | 0.1 |
| 472.2 | A | 0.4 | 0.1 | 1.0 | 0.4 | 0.0 | 0.0 |
| 487.2 | A | 2.5 | 8.2 | 0.6 | 0.4 | 0.3 | 0.1 |
| 489.2 | A | 0.5 | 1.9 | 6.2 | 0.0 | 0.0 | 0.2 |
| 504.1 | A | 1.7 | 0.0 | 0.0 | 0.2 | 0.5 | 0.0 |
| 506.2 | A | 0.1 | 8.7 | 1.9 | 0.5 | 1.2 | 1.3 |
| 517.9 | A | 1.3 | 0.2 | 0.0 | 0.1 | 0.0 | 0.0 |
| 520.8 | A | 0.8 | 4.5 | 0.6 | 0.7 | 0.3 | 0.0 |
| 529.2 | A | 0.2 | 0.7 | 1.6 | 0.8 | 0.9 | 0.1 |
| 538.3 | A | 1.0 | 5.8 | 2.0 | 0.4 | 0.3 | 0.0 |
| 538.5 | A | 0.1 | 3.8 | 0.7 | 0.0 | 0.0 | 1.1 |
| 554.0 | A | 1.6 | 4.7 | 0.2 | 0.2 | 0.0 | 0.0 |
| 568.9 | A | 1.3 | 2.1 | 1.9 | 0.0 | 0.6 | 0.2 |
| 569.8 | A | 1.9 | 1.8 | 2.5 | 0.0 | 0.7 | 0.2 |
| 575.6 | A | 0.3 | 1.6 | 0.3 | 0.2 | 0.0 | 0.3 |
| 581.5 | A | 0.0 | 2.6 | 3.9 | 0.2 | 0.1 | 0.2 |
| 594.9 | A | 0.0 | 0.0 | 1.4 | 0.4 | 0.0 | 0.4 |
| 602.1 | A | 0.4 | 0.0 | 0.1 | 0.1 | 0.1 | 0.3 |
| 612.2 | A | 0.2 | 1.1 | 0.5 | 0.2 | 0.0 | 0.1 |
| 631.3 | A | 0.1 | 1.9 | 1.6 | 0.0 | 0.1 | 0.1 |
| 643.2 | A | 0.0 | 3.5 | 0.7 | 0.0 | 0.5 | 0.0 |
| 656.9 | A | 1.2 | 0.1 | 1.8 | 0.2 | 0.2 | 0.0 |
| 663.2 | A | 0.9 | 1.2 | 2.1 | 0.1 | 0.1 | 0.3 |
| 669.8 | A | 2.2 | 0.4 | 3.6 | 0.0 | 0.0 | 0.4 |
| 675.8 | A | 0.0 | 0.0 | 0.0 | 0.5 | 0.1 | 0.0 |
| 679.6 | A | 5.5 | 2.8 | 5.1 | 0.1 | 0.3 | 0.0 |
| 683.4 | A | 1.5 | 0.5 | 0.8 | 0.4 | 0.0 | 0.1 |
| 692.4 | A | 1.1 | 2.1 | 0.0 | 0.0 | 0.1 | 0.3 |
| 699.4 | A | 1.3 | 3.0 | 3.3 | 0.0 | 1.0 | 0.2 |
| 706.3 | A | 0.3 | 0.1 | 0.4 | 1.4 | 0.0 | 1.3 |
| 709.0 | A | 0.1 | 0.0 | 0.1 | 0.1 | 0.2 | 0.5 |
| 722.1 | A | 0.2 | 4.1 | 1.0 | 0.9 | 0.9 | 0.5 |
| 741.2 | A | 0.1 | 0.0 | 0.0 | 0.0 | 0.1 | 0.0 |
| 753.3 | A | 0.0 | 0.9 | 0.0 | 0.0 | 0.0 | 0.1 |
| 765.0 | A | 1.0 | 0.8 | 2.0 | 0.1 | 0.0 | 0.0 |
| 771.0 | A | 0.6 | 0.2 | 0.4 | 0.6 | 0.1 | 0.0 |
| 838.4 | A | 0.1 | 0.2 | 0.0 | 0.0 | 0.2 | 0.0 |
| 857.5 | A | 0.3 | 1.0 | 0.2 | 0.1 | 0.1 | 0.1 |
| 860.6 | A | 0.1 | 0.4 | 0.6 | 0.1 | 0.1 | 0.5 |
| 877.2 | A | 0.9 | 1.3 | 0.6 | 0.4 | 0.0 | 0.0 |
| 897.5 | A | 0.0 | 0.0 | 0.7 | 3.1 | 0.6 | 0.0 |
| 921.2 | A | 1.3 | 0.1 | 5.8 | 0.1 | 0.1 | 0.0 |
| 944.5 | A | 0.0 | 0.1 | 0.4 | 1.6 | 0.7 | 0.0 |
| 963.2 | A | 0.9 | 0.2 | 0.6 | 1.8 | 5.5 | 0.0 |
| 1037.0 | A | 0.6 | 0.0 | 0.0 | 0.0 | 0.2 | 0.2 |
| 1059.4 | A | 7.4 | 0.0 | 0.0 | 0.7 | 0.3 | 0.3 |
| 1080.7 | A | 0.0 | 0.4 | 0.5 | 2.2 | 0.2 | 0.2 |
| 1082.7 | A | 8.4 | 24.1 | 16.3 | 0.0 | 0.0 | 0.0 |
| 1095.8 | A | 0.0 | 0.8 | 0.1 | 0.1 | 0.0 | 2.2 |
| 1097.5 | A | 0.0 | 0.3 | 4.6 | 0.0 | 0.1 | 0.0 |
| 1108.9 | A | 3.7 | 1.7 | 1.7 | 0.0 | 0.3 | 0.0 |
| 1121.5 | A | 4.1 | 4.7 | 0.6 | 0.0 | 0.0 | 0.2 |
| 1136.7 | A | 0.3 | 0.5 | 0.1 | 1.1 | 0.2 | 0.1 |
| 1143.5 | A | 4.5 | 2.0 | 0.1 | 0.3 | 1.2 | 2.1 |
| 1151.6 | A | 0.0 | 3.2 | 0.5 | 0.1 | 0.2 | 0.0 |
| 1181.1 | A | 1.3 | 0.0 | 0.5 | 0.3 | 0.2 | 0.0 |
| 1188.1 | A | 0.2 | 10.0 | 0.1 | 0.2 | 0.1 | 0.0 |
| 2403.7 | A | 32.9 | 40.6 | 13.2 | 0.2 | 0.1 | 0.0 |
| 2403.9 | A | 10.2 | 0.0 | 0.5 | 0.0 | 0.0 | 0.1 |
| 2429.6 | A | 32.4 | 98.6 | 100.0 | 17.8 | 0.1 | 6.8 |

The polar modes' values are for transverse waves, and a geometry that makes a longitudinal or an oblique wave would shift them.

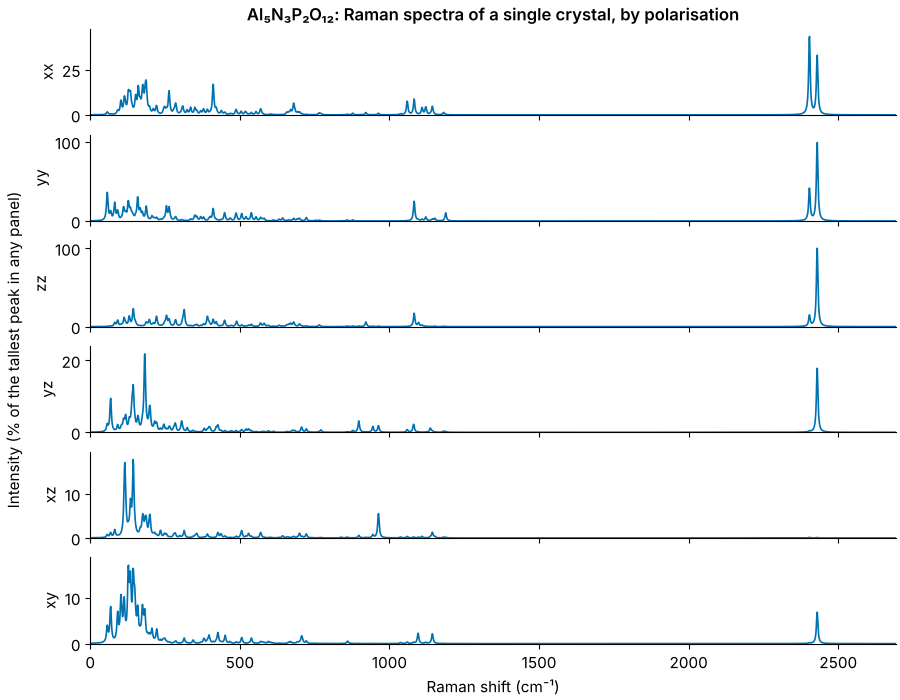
The Raman spectra of a single crystal of polymorph S1 of Al5N3P2O12 at 532 nm and 300 K, with resonance left out. Each panel's two letters are the Cartesian axes along which the incoming and the scattered light are polarised, and each has its own scale. Lines are drawn 6 cm⁻¹ wide.
